# Infrared spectrum and reflectivity: SbWS4F, polymorph S2

The nominal charges in SbWS4F are Sb +3, W +6, S -2 and F -1.

## The lines

A vibration absorbs infrared light if it moves charge. Its dipole p is the sum over the atoms of the Born charge times the mass-weighted eigenvector over the root of the mass. The modes are from r²SCAN+rVV10 and the Born charges from r²SCAN, both in our DFT code. A line's strength, averaged over directions, is 974.88 |p|² in km/mol of cells, with p in e/√amu. For the strongest, at 231 cm⁻¹ (A), that is 974.88 × 1.58206 = 1542.3 km/mol, or 257.1 for each of the cell's 6 formula units.

| cm⁻¹ | µm | Symmetry | Strength (km/mol per formula unit) | Share of all (%) | Share along x, y, z (%) | Kinetic energy and motion |
| --- | --- | --- | --- | --- | --- | --- |
| 12.1 | 828.4 | A | 0.0109 | 0.0 | 0 100 0 | Sb 34%, W 33%, S 28% |
| 17.6 | 567.4 | A | 0.0438 | 0.0 | 97 2 1 | Sb 37%, W 32%, S 24% |
| 22.4 | 446.2 | A | 0.0021 | 0.0 | 18 71 11 | Sb 62%, S 33% |
| 25.6 | 390.1 | A | 0.0006 | 0.0 | 41 49 10 | Sb 54%, S 44% |
| 34.5 | 289.7 | A | 0.0406 | 0.0 | 12 8 80 | Sb 41%, W 30%, S 20% |
| 37.7 | 265.4 | A | 1.19 | 0.1 | 2 97 2 | Sb 65%, S 21% |
| 40.8 | 244.8 | A | 0.0022 | 0.0 | 7 19 75 | Sb 48%, S 46% |
| 43.8 | 228.1 | A | 0.750 | 0.1 | 12 82 7 | Sb 51%, S 41% |
| 46.9 | 213.4 | A | 0.0128 | 0.0 | 3 97 0 | S 61%, Sb 36% |
| 48.2 | 207.5 | A | 4.84 | 0.4 | 3 92 5 | Sb 47%, F 34%, S 18%; shifts SbF₃ groups |
| 49.8 | 200.7 | A | 2.64 | 0.2 | 7 93 0 | S 73%, Sb 21% |
| 53.4 | 187.1 | A | 0.0037 | 0.0 | 70 25 5 | F 69%, Sb 23% |
| 57.3 | 174.6 | A | 0.0229 | 0.0 | 3 94 4 | Sb 47%, S 46% |
| 61.4 | 162.9 | A | 0.0898 | 0.0 | 81 17 2 | S 48%, Sb 44% |
| 63.1 | 158.5 | A | 2.88 | 0.2 | 84 13 3 | F 45%, Sb 30%, S 24% |
| 64.7 | 154.5 | A | 0.0003 | 0.0 | 95 4 0 | F 63%, Sb 30% |
| 67.6 | 147.8 | A | 3.39 | 0.3 | 99 1 0 | Sb 40%, F 37%, S 23% |
| 73.2 | 136.6 | A | 1.88 | 0.2 | 1 83 16 | S 51%, Sb 39% |
| 77.7 | 128.7 | A | 0.0096 | 0.0 | 10 50 40 | Sb 42%, S 39%, F 18% |
| 81.6 | 122.5 | A | 6.09 | 0.5 | 1 88 11 | S 55%, F 25%, Sb 19% |
| 82.1 | 121.9 | A | 0.811 | 0.1 | 0 87 13 | S 59%, Sb 25%, F 16% |
| 85.2 | 117.4 | A | 0.0033 | 0.0 | 36 37 27 | Sb 59%, S 37% |
| 89.8 | 111.4 | A | 6.72 | 0.5 | 25 74 1 | Sb 53%, S 43% |
| 93.7 | 106.7 | A | 0.0072 | 0.0 | 76 24 1 | Sb 64%, F 30%; shifts SbF₃ groups |
| 94.5 | 105.8 | A | 9.74 | 0.8 | 64 29 7 | F 45%, Sb 29%, S 17% |
| 96.5 | 103.6 | A | 3.28 | 0.3 | 42 49 10 | W 62%, S 28% |
| 96.7 | 103.4 | A | 0.116 | 0.0 | 64 35 0 | W 67%, S 29% |
| 100.0 | 100.0 | A | 0.134 | 0.0 | 62 33 5 | Sb 52%, S 42% |
| 102.7 | 97.4 | A | 7.09 | 0.6 | 89 10 2 | Sb 68%, F 16%, S 15% |
| 103.9 | 96.2 | A | 0.0512 | 0.0 | 75 11 14 | Sb 50%, S 48% |
| 106.4 | 94.0 | A | 5.42 | 0.4 | 60 40 0 | S 73%, Sb 24% |
| 119.3 | 83.8 | A | 0.334 | 0.0 | 67 29 4 | W 75%, S 24% |
| 119.6 | 83.6 | A | 0.0363 | 0.0 | 40 50 10 | W 76%, S 24% |
| 123.0 | 81.3 | A | 0.0372 | 0.0 | 8 42 50 | S 69%, Sb 22% |
| 125.4 | 79.8 | A | 12.2 | 1.0 | 93 5 3 | S 74%, Sb 24% |
| 128.4 | 77.9 | A | 14.4 | 1.2 | 14 35 52 | S 76% |
| 131.0 | 76.3 | A | 0.0718 | 0.0 | 10 49 41 | S 62%, W 17% |
| 132.8 | 75.3 | A | 0.0066 | 0.0 | 1 35 64 | W 50%, S 36% |
| 134.3 | 74.5 | A | 0.0174 | 0.0 | 55 12 32 | S 44%, F 25%, Sb 20% |
| 139.3 | 71.8 | A | 5.98 | 0.5 | 22 32 46 | S 67%, F 18% |
| 141.0 | 70.9 | A | 0.102 | 0.0 | 62 15 23 | S 40%, F 31%, Sb 29% |
| 144.3 | 69.3 | A | 0.0058 | 0.0 | 56 43 1 | W 90% |
| 144.9 | 69.0 | A | 0.0263 | 0.0 | 11 25 64 | W 90% |
| 146.4 | 68.3 | A | 0.116 | 0.0 | 60 10 30 | W 80%, S 19% |
| 153.7 | 65.1 | A | 0.0219 | 0.0 | 8 77 16 | W 85% |
| 153.9 | 65.0 | A | 0.0988 | 0.0 | 4 95 1 | W 85% |
| 154.3 | 64.8 | A | 0.0282 | 0.0 | 29 2 70 | W 84%, S 16% |
| 154.7 | 64.6 | A | 0.229 | 0.0 | 3 72 25 | W 82%, S 17% |
| 156.6 | 63.8 | A | 7.54 | 0.6 | 0 85 15 | F 45%, S 43% |
| 158.6 | 63.1 | A | 0.0098 | 0.0 | 2 89 9 | S 49%, F 42% |
| 176.2 | 56.7 | A | 0.127 | 0.0 | 97 1 3 | W 90% |
| 184.5 | 54.2 | A | 9.34 | 0.7 | 86 6 7 | S 64%, F 33% |
| 187.4 | 53.4 | A | 0.0099 | 0.0 | 3 28 69 | W 83%, S 17% |
| 187.6 | 53.3 | A | 0.0120 | 0.0 | 91 6 3 | W 84%, S 16% |
| 191.1 | 52.3 | A | 0.0438 | 0.0 | 91 3 7 | S 88%; bends S₄ groups |
| 195.6 | 51.1 | A | 58.2 | 4.7 | 98 1 0 | F 52%, S 41%; bends SbF₃ groups |
| 214.3 | 46.7 | A | 0.109 | 0.0 | 99 1 0 | S 77%, F 15%; bends S₄ groups |
| 216.0 | 46.3 | A | 16.9 | 1.4 | 85 6 9 | S 80%; bends S₄ groups |
| 221.9 | 45.1 | A | 0.0149 | 0.0 | 24 75 0 | F 84%; bends SbF₃ groups |
| 226.9 | 44.1 | A | 22.7 | 1.8 | 0 96 4 | F 85%; bends SbF₃ groups |
| 230.2 | 43.4 | A | 0.326 | 0.0 | 100 0 0 | F 82%, S 15%; bends SbF₃ groups |
| 230.6 | 43.4 | A | 257 | 20.6 | 100 0 0 | S 79%, Sb 18%; stretches Sb–S |
| 230.8 | 43.3 | A | 42.3 | 3.4 | 100 0 0 | S 73%, Sb 18%; stretches Sb–S |
| 268.2 | 37.3 | A | 69.9 | 5.6 | 5 56 39 | F 80%, Sb 16%; bends SbF₃ groups |
| 272.9 | 36.6 | A | 0.288 | 0.0 | 3 67 31 | F 47%, S 41% |
| 283.1 | 35.3 | A | 85.7 | 6.9 | 5 74 21 | S 82%; stretches Sb–S |
| 289.3 | 34.6 | A | 0.174 | 0.0 | 2 55 43 | S 53%, F 38% |
| 295.8 | 33.8 | A | 0.0116 | 0.0 | 37 25 38 | S 100%; stretches W–S |
| 297.7 | 33.6 | A | 0.0421 | 0.0 | 40 58 2 | S 99%; stretches W–S |
| 298.8 | 33.5 | A | 11.0 | 0.9 | 65 25 10 | S 89%; stretches Sb–S |
| 299.4 | 33.4 | A | 0.753 | 0.1 | 77 14 9 | S 88%; stretches Sb–S |
| 303.1 | 33.0 | A | 10.4 | 0.8 | 77 21 2 | S 89%; stretches Sb–S |
| 304.4 | 32.9 | A | 0.0212 | 0.0 | 39 55 6 | S 83%; stretches Sb–S |
| 310.9 | 32.2 | A | 8.00 | 0.6 | 66 11 23 | S 83%, Sb 17%; stretches Sb–S |
| 312.2 | 32.0 | A | 39.6 | 3.2 | 65 11 23 | S 82%, Sb 17%; stretches Sb–S |
| 318.5 | 31.4 | A | 0.0022 | 0.0 | 88 0 12 | S 99%; stretches W–S |
| 318.8 | 31.4 | A | 0.564 | 0.0 | 50 24 26 | S 99%; stretches W–S |
| 325.5 | 30.7 | A | 0.0723 | 0.0 | 26 7 67 | S 100%; stretches W–S |
| 335.7 | 29.8 | A | 0.0028 | 0.0 | 21 41 38 | S 100%; stretches W–S |
| 337.3 | 29.6 | A | 0.0648 | 0.0 | 89 4 7 | S 100%; stretches W–S |
| 344.8 | 29.0 | A | 0.0089 | 0.0 | 1 97 2 | S 78%, W 22%; stretches W–S |
| 347.1 | 28.8 | A | 0.0411 | 0.0 | 0 12 88 | S 95%; stretches W–S |
| 349.2 | 28.6 | A | 0.0020 | 0.0 | 35 16 49 | S 93%; stretches W–S |
| 349.6 | 28.6 | A | 0.0685 | 0.0 | 38 62 0 | S 91%; stretches W–S |
| 349.8 | 28.6 | A | 0.0298 | 0.0 | 6 29 65 | S 84%, W 15%; stretches W–S |
| 351.0 | 28.5 | A | 0.0277 | 0.0 | 2 66 33 | S 81%, W 19%; stretches W–S |
| 355.3 | 28.1 | A | 2.24 | 0.2 | 97 3 0 | S 77%, W 23%; stretches W–S |
| 356.8 | 28.0 | A | 0.630 | 0.1 | 3 44 53 | S 96%; stretches W–S |
| 357.2 | 28.0 | A | 0.237 | 0.0 | 0 99 1 | S 98%; stretches W–S |
| 358.3 | 27.9 | A | 2.82 | 0.2 | 11 88 1 | S 79%, W 21%; stretches W–S |
| 358.9 | 27.9 | A | 0.150 | 0.0 | 11 45 44 | S 87%; stretches W–S |
| 359.2 | 27.8 | A | 19.1 | 1.5 | 14 56 30 | S 83%; stretches W–S |
| 359.4 | 27.8 | A | 19.1 | 1.5 | 19 34 47 | S 83%; stretches Sb–S and W–S |
| 360.9 | 27.7 | A | 0.0612 | 0.0 | 1 50 49 | S 95%; stretches W–S |
| 361.5 | 27.7 | A | 0.298 | 0.0 | 21 42 37 | S 82%, Sb 17%; stretches Sb–S |
| 361.7 | 27.6 | A | 0.0091 | 0.0 | 7 14 79 | S 95%; stretches W–S |
| 364.5 | 27.4 | A | 0.0013 | 0.0 | 30 0 70 | S 97%; stretches W–S |
| 365.6 | 27.3 | A | 0.0193 | 0.0 | 8 92 0 | S 95%; stretches W–S |
| 367.3 | 27.2 | A | 0.0692 | 0.0 | 34 53 14 | S 85%, W 15%; stretches W–S |
| 368.2 | 27.2 | A | 0.148 | 0.0 | 8 91 0 | S 85%; stretches W–S |
| 374.7 | 26.7 | A | 0.0681 | 0.0 | 91 6 3 | S 98%; stretches W–S |
| 375.6 | 26.6 | A | 0.185 | 0.0 | 2 1 98 | S 85%, W 15%; stretches W–S |
| 386.3 | 25.9 | A | 0.0471 | 0.0 | 4 90 6 | S 77%, W 23%; stretches W–S |
| 387.0 | 25.8 | A | 0.0078 | 0.0 | 45 8 47 | S 79%, W 21%; stretches W–S |
| 394.6 | 25.3 | A | 0.0712 | 0.0 | 62 29 9 | S 90%; stretches W–S |
| 397.1 | 25.2 | A | 0.0022 | 0.0 | 63 35 2 | S 90%; stretches W–S |
| 406.2 | 24.6 | A | 0.0101 | 0.0 | 4 69 27 | S 99%; stretches S–S |
| 408.0 | 24.5 | A | 0.0148 | 0.0 | 0 77 23 | S 99%; stretches S–S |
| 409.6 | 24.4 | A | 0.183 | 0.0 | 87 9 4 | S 92%; stretches W–S |
| 412.0 | 24.3 | A | 0.0031 | 0.0 | 88 1 11 | S 92%; stretches W–S |
| 414.5 | 24.1 | A | 0.489 | 0.0 | 11 7 82 | S 92%; stretches W–S |
| 423.4 | 23.6 | A | 0.0093 | 0.0 | 95 3 2 | S 100%; stretches W–S |
| 440.9 | 22.7 | A | 2.75 | 0.2 | 1 1 98 | S 75%, W 25%; stretches W–S |
| 469.0 | 21.3 | A | 145 | 11.6 | 95 0 5 | F 87%; stretches Sb–F out of phase |
| 477.1 | 21.0 | A | 4.53 | 0.4 | 0 0 100 | S 95%; stretches S–S |
| 479.0 | 20.9 | A | 4.49 | 0.4 | 0 0 100 | S 94%; stretches S–S |
| 486.2 | 20.6 | A | 0.0909 | 0.0 | 90 1 9 | F 81%; stretches Sb–F out of phase |
| 491.9 | 20.3 | A | 0.943 | 0.1 | 31 69 0 | S 100%; stretches S–S |
| 493.2 | 20.3 | A | 1.18 | 0.1 | 30 70 0 | S 99%; stretches S–S |
| 516.3 | 19.4 | A | 0.307 | 0.0 | 1 34 65 | F 86%; stretches Sb–F |
| 518.1 | 19.3 | A | 167 | 13.4 | 0 52 47 | F 86%; stretches Sb–F out of phase |
| 553.4 | 18.1 | A | 0.0550 | 0.0 | 1 1 98 | F 86%; stretches Sb–F |
| 577.4 | 17.3 | A | 142 | 11.4 | 0 24 76 | F 85%; stretches Sb–F symmetrically |

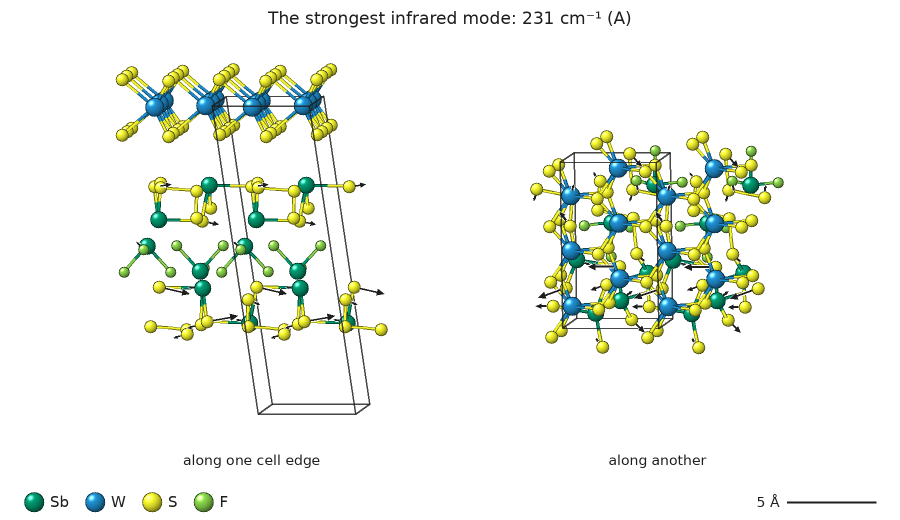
The strongest infrared mode of polymorph S2 of SbWS4F, at 231 cm⁻¹ (A). Its kinetic energy and motion: S 79%, Sb 18%; stretches Sb–S. The arrows give the atoms' displacements, much enlarged and seen along two edges of the cell. Those under 15% of the largest are left out.

## The spectrum

A line's oscillator tensor is S(αβ) = 4π(e²/4πε₀) p(α) p(β)/V, with e²/4πε₀ = 14.400 eV Å and V = 910.56 Å³, times 521.47² to put it in cm⁻². With ε∞, from the permittivity's run, in the last row:

| cm⁻¹ | S xx | yy | zz | yz | xz | xy |
| --- | --- | --- | --- | --- | --- | --- |
| 12.1 | 0 | 4 | 0 | 0 | 0 | 0 |
| 17.6 | 14 | 0 | 0 | 0 | 1 | -2 |
| 22.4 | 0 | 0 | 0 | 0 | 0 | 0 |
| 25.6 | 0 | 0 | 0 | 0 | 0 | 0 |
| 34.5 | 2 | 1 | 11 | 3 | 4 | 1 |
| 37.7 | 7 | 383 | 6 | 48 | -7 | -53 |
| 40.8 | 0 | 0 | 1 | 0 | 0 | 0 |
| 43.8 | 29 | 203 | 17 | -58 | 22 | -77 |
| 46.9 | 0 | 4 | 0 | 0 | 0 | 1 |
| 48.2 | 45 | 1476 | 88 | -361 | -63 | 259 |
| 49.8 | 62 | 815 | 2 | 44 | 12 | 224 |
| 53.4 | 1 | 0 | 0 | 0 | 0 | -1 |
| 57.3 | 0 | 7 | 0 | -1 | 0 | 1 |
| 61.4 | 24 | 5 | 1 | -2 | 4 | -11 |
| 63.1 | 806 | 123 | 28 | -59 | 151 | -315 |
| 64.7 | 0 | 0 | 0 | 0 | 0 | 0 |
| 67.6 | 1117 | 9 | 1 | 3 | -33 | -99 |
| 73.2 | 5 | 520 | 100 | 228 | -21 | -49 |
| 77.7 | 0 | 2 | 1 | 1 | -1 | -1 |
| 81.6 | 15 | 1784 | 226 | 636 | 58 | 162 |
| 82.1 | 1 | 234 | 34 | 90 | 7 | 18 |
| 85.2 | 0 | 0 | 0 | 0 | 0 | 0 |
| 89.8 | 559 | 1663 | 13 | 146 | -85 | -964 |
| 93.7 | 2 | 1 | 0 | 0 | 0 | -1 |
| 94.5 | 2077 | 927 | 235 | 466 | -698 | -1387 |
| 96.5 | 455 | 531 | 104 | 235 | -217 | -492 |
| 96.7 | 25 | 14 | 0 | 2 | -2 | -18 |
| 100.0 | 28 | 15 | 2 | 6 | -8 | -20 |
| 102.7 | 2095 | 225 | 36 | 90 | 274 | 687 |
| 103.9 | 13 | 2 | 2 | 2 | 6 | 5 |
| 106.4 | 1081 | 720 | 1 | 27 | -33 | -882 |
| 119.3 | 74 | 32 | 5 | 13 | -19 | -49 |
| 119.6 | 5 | 6 | 1 | 3 | -2 | -5 |
| 123.0 | 1 | 5 | 6 | 6 | 2 | 2 |
| 125.4 | 3756 | 190 | 112 | 146 | -648 | -844 |
| 128.4 | 659 | 1647 | 2468 | 2017 | 1275 | 1042 |
| 131.0 | 2 | 12 | 10 | 11 | 5 | 5 |
| 132.8 | 0 | 1 | 1 | 1 | 0 | 0 |
| 134.3 | 3 | 1 | 2 | 1 | 2 | 2 |
| 139.3 | 439 | 637 | 913 | 763 | -633 | -529 |
| 141.0 | 21 | 5 | 8 | 6 | -13 | -10 |
| 144.3 | 1 | 1 | 0 | 0 | 0 | -1 |
| 144.9 | 1 | 2 | 6 | 3 | -2 | -1 |
| 146.4 | 23 | 4 | 11 | 7 | 16 | 10 |
| 153.7 | 1 | 6 | 1 | 3 | -1 | -2 |
| 153.9 | 1 | 31 | 0 | 3 | -1 | -6 |
| 154.3 | 3 | 0 | 7 | 1 | 4 | 1 |
| 154.7 | 3 | 55 | 19 | 32 | -7 | -12 |
| 156.6 | 1 | 2123 | 384 | 903 | -15 | -34 |
| 158.6 | 0 | 3 | 0 | 1 | 0 | 0 |
| 176.2 | 41 | 0 | 1 | 0 | 7 | 3 |
| 184.5 | 2680 | 200 | 226 | 212 | -778 | -731 |
| 187.4 | 0 | 1 | 2 | 1 | 0 | 0 |
| 187.6 | 4 | 0 | 0 | 0 | -1 | -1 |
| 191.1 | 13 | 0 | 1 | -1 | 4 | -2 |
| 195.6 | 19011 | 273 | 79 | -147 | 1228 | -2279 |
| 214.3 | 36 | 0 | 0 | 0 | -1 | -4 |
| 216.0 | 4762 | 343 | 523 | 424 | -1578 | -1279 |
| 221.9 | 1 | 4 | 0 | 0 | 0 | 2 |
| 226.9 | 31 | 7239 | 281 | 1427 | -93 | -473 |
| 230.2 | 109 | 0 | 0 | 0 | 1 | 2 |
| 230.6 | 85202 | 289 | 4 | -33 | -560 | 4961 |
| 230.8 | 14014 | 52 | 1 | -8 | -131 | 853 |
| 268.2 | 1263 | 13042 | 8960 | -10810 | 3364 | -4059 |
| 272.9 | 3 | 64 | 30 | -43 | 9 | -13 |
| 283.1 | 1380 | 21114 | 6020 | 11274 | -2882 | -5398 |
| 289.3 | 1 | 32 | 25 | 28 | 5 | 6 |
| 295.8 | 1 | 1 | 1 | 1 | 1 | 1 |
| 297.7 | 6 | 8 | 0 | 2 | 1 | 7 |
| 298.8 | 2380 | 926 | 350 | 569 | 912 | 1485 |
| 299.4 | 192 | 35 | 23 | 28 | 66 | 83 |
| 303.1 | 2660 | 728 | 79 | 239 | -457 | -1391 |
| 304.4 | 3 | 4 | 0 | -1 | -1 | 3 |
| 310.9 | 1743 | 297 | 620 | -429 | 1039 | -719 |
| 312.2 | 8593 | 1492 | 3092 | -2148 | 5155 | -3580 |
| 318.5 | 1 | 0 | 0 | 0 | 0 | 0 |
| 318.8 | 94 | 45 | 49 | -47 | 68 | -65 |
| 325.5 | 6 | 2 | 16 | 5 | 10 | 3 |
| 335.7 | 0 | 0 | 0 | 0 | 0 | 0 |
| 337.3 | 19 | 1 | 2 | -1 | -5 | 4 |
| 344.8 | 0 | 3 | 0 | 0 | 0 | 0 |
| 347.1 | 0 | 2 | 12 | -4 | 1 | 0 |
| 349.2 | 0 | 0 | 0 | 0 | 0 | 0 |
| 349.6 | 9 | 14 | 0 | 1 | -1 | -11 |
| 349.8 | 1 | 3 | 6 | 4 | -2 | -1 |
| 351.0 | 0 | 6 | 3 | -4 | -1 | 1 |
| 355.3 | 723 | 19 | 2 | 6 | 38 | 118 |
| 356.8 | 5 | 92 | 112 | -102 | 25 | -22 |
| 357.2 | 0 | 78 | 1 | -9 | 0 | 3 |
| 358.3 | 101 | 829 | 9 | 85 | -30 | -289 |
| 358.9 | 5 | 23 | 22 | -22 | -11 | 11 |
| 359.2 | 903 | 3541 | 1901 | -2595 | -1310 | 1788 |
| 359.4 | 1216 | 2145 | 2992 | -2534 | -1907 | 1615 |
| 360.9 | 0 | 10 | 10 | -10 | -1 | 1 |
| 361.5 | 21 | 41 | 37 | -39 | -28 | 29 |
| 361.7 | 0 | 0 | 2 | -1 | -1 | 0 |
| 364.5 | 0 | 0 | 0 | 0 | 0 | 0 |
| 365.6 | 1 | 6 | 0 | 0 | 0 | 2 |
| 367.3 | 8 | 12 | 3 | -6 | -5 | 10 |
| 368.2 | 4 | 45 | 0 | -2 | 1 | -14 |
| 374.7 | 21 | 1 | 1 | 1 | -4 | -5 |
| 375.6 | 1 | 0 | 60 | 5 | 8 | 1 |
| 386.3 | 1 | 14 | 1 | 4 | 1 | 3 |
| 387.0 | 1 | 0 | 1 | 1 | 1 | 1 |
| 394.6 | 15 | 7 | 2 | 4 | 6 | 10 |
| 397.1 | 0 | 0 | 0 | 0 | 0 | 0 |
| 406.2 | 0 | 2 | 1 | -1 | 0 | 1 |
| 408.0 | 0 | 4 | 1 | -2 | 0 | 0 |
| 409.6 | 53 | 5 | 2 | -4 | 11 | -17 |
| 412.0 | 1 | 0 | 0 | 0 | 0 | 0 |
| 414.5 | 17 | 12 | 133 | 40 | -48 | -14 |
| 423.4 | 3 | 0 | 0 | 0 | 0 | 0 |
| 440.9 | 10 | 5 | 899 | 70 | 95 | 7 |
| 469.0 | 45791 | 111 | 2233 | -498 | 10112 | -2256 |
| 477.1 | 2 | 1 | 1505 | -43 | -55 | 2 |
| 479.0 | 1 | 0 | 1493 | -5 | -39 | 0 |
| 486.2 | 27 | 0 | 3 | 1 | 8 | 3 |
| 491.9 | 97 | 216 | 1 | 13 | 9 | 145 |
| 493.2 | 117 | 276 | 1 | 13 | 8 | 179 |
| 516.3 | 1 | 35 | 66 | 48 | -9 | -6 |
| 518.1 | 244 | 28997 | 26148 | 27535 | -2527 | -2661 |
| 553.4 | 0 | 0 | 18 | -2 | -2 | 0 |
| 577.4 | 35 | 11322 | 35889 | -20158 | -1119 | 629 |
| ε∞ | 9.075 | 8.389 | 4.376 | 0.027 | 0.053 | -0.462 |

Each line is a damped oscillator, which adds S/(ω₀² − ω² − iγω) to ε∞. A harmonic calculation gives no γ, so for drawing and tabulating the curves it is set to 3 cm⁻¹ plus 2% of ω₀, which is a setting and not a result. The peaks' heights rest on that, and their areas don't. With the complex index N = √ε, the reflectivity at normal incidence is |(N − 1)/(N + 1)|² and the absorption coefficient is 4πω Im N, with ω in cm⁻¹. Where a line is strong enough for its longitudinal frequency to lie well above it compared with the damping, the real part of the permittivity along its polarisation is negative over much of the range between the two, so light of that polarisation is strongly reflected there (a reststrahlen band), with a peak reflectivity that depends on the assumed damping. The permittivity has off-diagonal entries, which mix the polarisations, so these curves from its diagonal are approximate.

| cm⁻¹ | ε xx (real, imaginary) | ε yy (real, imaginary) | ε zz (real, imaginary) | Reflectivity along x, y, z (%) | Mean absorption (cm⁻¹) |
| --- | --- | --- | --- | --- | --- |
| 8 | 13.62, 0.02 | 11.81, 0.04 | 5.32, 0.00 | 32.9 30.2 15.6 | 0.300 |
| 16 | 13.75, 0.15 | 11.92, 0.08 | 5.33, 0.01 | 33.1 30.3 15.7 | 2.30 |
| 24 | 13.67, 0.06 | 12.32, 0.15 | 5.36, 0.01 | 33.0 31.0 15.7 | 3.26 |
| 32 | 13.89, 0.08 | 13.34, 0.49 | 5.44, 0.05 | 33.3 32.5 16.0 | 12.0 |
| 40 | 14.17, 0.17 | 12.78, 1.93 | 5.44, 0.09 | 33.7 32.0 16.0 | 52.1 |
| 48 | 14.50, 0.61 | 12.84, 10.37 | 5.35, 0.50 | 34.1 39.1 15.8 | 310 |
| 56 | 15.10, 0.52 | 8.03, 1.08 | 5.30, 0.06 | 34.9 23.2 15.5 | 63.3 |
| 64 | 14.44, 3.70 | 9.90, 0.87 | 5.39, 0.14 | 35.0 26.9 15.8 | 175 |
| 72 | 12.14, 1.11 | 11.62, 1.80 | 5.60, 0.31 | 30.8 30.2 16.5 | 147 |
| 80 | 14.05, 0.55 | 12.76, 4.11 | 5.66, 0.53 | 33.5 33.1 16.8 | 252 |
| 88 | 16.07, 1.82 | 10.50, 3.66 | 5.35, 0.22 | 36.3 29.7 15.7 | 306 |
| 96 | 12.73, 5.14 | 7.09, 3.38 | 5.14, 0.65 | 33.9 23.6 15.3 | 590 |
| 104 | 11.30, 4.84 | 8.14, 1.54 | 5.27, 0.19 | 31.9 23.7 15.5 | 442 |
| 112 | 11.63, 1.11 | 8.09, 0.53 | 5.63, 0.15 | 30.0 23.1 16.6 | 136 |
| 120 | 14.20, 1.68 | 9.22, 0.54 | 6.25, 0.44 | 33.9 25.5 18.4 | 201 |
| 128 | 9.87, 4.02 | 9.04, 2.60 | 5.63, 3.59 | 29.1 26.3 21.5 | 954 |
| 136 | 11.59, 0.92 | 8.64, 0.77 | 4.49, 0.95 | 29.9 24.4 13.5 | 278 |
| 144 | 12.28, 0.56 | 8.66, 0.50 | 4.02, 0.48 | 30.9 24.3 11.4 | 171 |
| 152 | 13.28, 0.40 | 9.67, 0.88 | 4.60, 0.27 | 32.4 26.5 13.3 | 164 |
| 160 | 14.21, 0.43 | 7.75, 1.11 | 4.43, 0.26 | 33.7 22.5 12.7 | 212 |
| 168 | 15.34, 0.59 | 8.55, 0.24 | 4.69, 0.08 | 35.2 24.0 13.6 | 96.1 |
| 176 | 17.01, 1.10 | 8.99, 0.17 | 4.86, 0.08 | 37.2 25.0 14.1 | 132 |
| 184 | 18.82, 3.75 | 9.28, 0.30 | 4.94, 0.23 | 39.7 25.6 14.4 | 409 |
| 192 | 22.03, 7.85 | 9.52, 0.26 | 4.96, 0.11 | 43.8 26.1 14.5 | 715 |
| 200 | 10.23, 6.44 | 9.66, 0.25 | 5.04, 0.09 | 32.4 26.3 14.7 | 858 |
| 208 | 16.46, 3.16 | 10.16, 0.30 | 5.21, 0.11 | 37.1 27.3 15.3 | 402 |
| 216 | 21.30, 7.07 | 10.79, 0.79 | 5.20, 0.40 | 43.0 28.5 15.3 | 872 |
| 224 | 31.54, 14.82 | 11.69, 2.89 | 5.22, 0.23 | 51.4 30.9 15.3 | 1647 |
| 232 | -9.96, 50.40 | 7.79, 1.83 | 5.26, 0.16 | 70.4 23.1 15.4 | 5732 |
| 240 | -11.11, 8.23 | 9.06, 0.59 | 5.51, 0.15 | 72.8 25.2 16.2 | 3680 |
| 248 | -2.81, 2.77 | 10.04, 0.53 | 5.84, 0.23 | 53.3 27.1 17.2 | 2047 |
| 256 | 1.09, 1.45 | 11.22, 0.93 | 6.41, 0.51 | 7.7 29.3 18.9 | 902 |
| 264 | 3.42, 1.16 | 13.04, 3.41 | 7.38, 2.15 | 10.3 33.1 22.5 | 1294 |
| 272 | 4.40, 1.01 | 8.44, 4.41 | 3.75, 2.55 | 13.3 27.4 15.2 | 1824 |
| 280 | 5.72, 0.98 | 10.79, 6.41 | 4.88, 2.12 | 17.2 33.0 16.6 | 1890 |
| 288 | 6.30, 0.91 | 3.27, 4.18 | 3.05, 1.35 | 18.8 20.7 9.6 | 1893 |
| 296 | 7.53, 1.56 | 5.45, 1.43 | 3.89, 0.57 | 22.3 17.0 11.0 | 905 |
| 304 | 7.09, 2.47 | 6.18, 1.04 | 4.37, 0.59 | 22.3 18.6 12.7 | 1027 |
| 312 | 5.91, 4.04 | 6.56, 0.99 | 4.08, 1.42 | 22.9 19.6 12.9 | 1737 |
| 320 | 4.95, 1.19 | 6.79, 0.40 | 3.72, 0.44 | 15.2 19.9 10.2 | 612 |
| 328 | 5.95, 0.48 | 7.25, 0.24 | 4.08, 0.20 | 17.6 21.0 11.5 | 265 |
| 336 | 6.59, 0.32 | 7.62, 0.21 | 4.35, 0.16 | 19.3 21.9 12.4 | 195 |
| 344 | 7.07, 0.29 | 7.99, 0.29 | 4.61, 0.21 | 20.6 22.8 13.3 | 223 |
| 352 | 7.51, 0.50 | 8.45, 0.72 | 4.94, 0.52 | 21.7 23.9 14.5 | 489 |
| 360 | 7.20, 0.84 | 7.38, 1.85 | 4.17, 1.40 | 21.1 22.2 13.2 | 1255 |
| 368 | 7.27, 0.30 | 7.00, 0.53 | 3.83, 0.40 | 21.1 20.5 10.6 | 398 |
| 376 | 7.58, 0.18 | 7.37, 0.21 | 4.10, 0.17 | 21.8 21.3 11.5 | 178 |
| 384 | 7.82, 0.14 | 7.60, 0.12 | 4.27, 0.10 | 22.4 21.9 12.1 | 115 |
| 392 | 8.04, 0.13 | 7.75, 0.09 | 4.39, 0.07 | 22.9 22.2 12.5 | 92.5 |
| 400 | 8.24, 0.13 | 7.87, 0.07 | 4.49, 0.07 | 23.3 22.5 12.9 | 85.0 |
| 408 | 8.43, 0.14 | 7.97, 0.06 | 4.58, 0.07 | 23.8 22.7 13.2 | 91.0 |
| 416 | 8.63, 0.16 | 8.06, 0.06 | 4.64, 0.09 | 24.2 22.9 13.4 | 102 |
| 424 | 8.87, 0.19 | 8.14, 0.05 | 4.73, 0.09 | 24.7 23.1 13.7 | 108 |
| 432 | 9.17, 0.25 | 8.22, 0.05 | 4.84, 0.12 | 25.4 23.3 14.1 | 143 |
| 440 | 9.56, 0.38 | 8.30, 0.06 | 4.88, 0.25 | 26.2 23.5 14.2 | 236 |
| 448 | 10.15, 0.66 | 8.38, 0.06 | 4.89, 0.18 | 27.3 23.7 14.2 | 292 |
| 456 | 11.13, 1.49 | 8.47, 0.07 | 5.07, 0.20 | 29.3 23.9 14.8 | 534 |
| 464 | 11.98, 4.80 | 8.57, 0.10 | 5.27, 0.41 | 32.7 24.1 15.5 | 1529 |
| 472 | 5.08, 6.41 | 8.68, 0.13 | 5.11, 0.69 | 28.1 24.3 15.2 | 2805 |
| 480 | 4.85, 1.93 | 8.83, 0.17 | 4.86, 0.69 | 16.2 24.7 14.4 | 1231 |
| 488 | 5.94, 0.80 | 9.05, 0.27 | 5.03, 0.39 | 17.8 25.1 14.8 | 608 |
| 496 | 6.56, 0.44 | 9.28, 0.43 | 5.42, 0.43 | 19.3 25.6 16.0 | 520 |
| 504 | 6.96, 0.27 | 9.78, 0.81 | 5.95, 0.78 | 20.3 26.7 17.8 | 721 |
| 512 | 7.24, 0.20 | 10.28, 2.33 | 6.46, 2.16 | 21.0 28.3 20.5 | 1751 |
| 520 | 7.41, 0.16 | 7.12, 3.90 | 3.67, 3.58 | 21.4 24.6 18.7 | 3468 |
| 528 | 7.56, 0.11 | 6.34, 1.35 | 3.03, 1.29 | 21.8 19.3 9.4 | 1434 |
| 536 | 7.69, 0.08 | 6.96, 0.56 | 3.68, 0.60 | 22.1 20.4 10.2 | 624 |
| 544 | 7.80, 0.07 | 7.38, 0.33 | 4.18, 0.44 | 22.3 21.4 11.9 | 412 |
| 552 | 7.88, 0.06 | 7.69, 0.27 | 4.63, 0.48 | 22.5 22.1 13.5 | 390 |
| 560 | 7.96, 0.05 | 7.97, 0.31 | 5.16, 0.74 | 22.7 22.8 15.4 | 532 |
| 568 | 8.02, 0.04 | 8.25, 0.59 | 5.81, 1.69 | 22.9 23.5 18.3 | 1086 |
| 576 | 8.08, 0.04 | 7.92, 1.36 | 4.58, 4.19 | 23.0 23.1 21.6 | 2776 |
| 584 | 8.13, 0.03 | 7.08, 0.78 | 1.75, 2.37 | 23.1 20.8 12.6 | 2264 |
| 592 | 8.17, 0.03 | 7.26, 0.30 | 2.22, 0.88 | 23.2 21.1 5.5 | 871 |
| 600 | 8.22, 0.03 | 7.45, 0.16 | 2.72, 0.43 | 23.3 21.5 6.3 | 409 |
| 608 | 8.25, 0.02 | 7.58, 0.10 | 3.04, 0.25 | 23.4 21.8 7.4 | 240 |
| 616 | 8.29, 0.02 | 7.67, 0.07 | 3.25, 0.17 | 23.5 22.0 8.2 | 161 |
| 624 | 8.32, 0.02 | 7.74, 0.05 | 3.40, 0.12 | 23.5 22.2 8.8 | 118 |
| 632 | 8.35, 0.02 | 7.79, 0.04 | 3.51, 0.09 | 23.6 22.3 9.3 | 91.4 |
| 640 | 8.38, 0.02 | 7.84, 0.03 | 3.60, 0.07 | 23.7 22.4 9.6 | 73.8 |
| 648 | 8.40, 0.02 | 7.87, 0.03 | 3.67, 0.06 | 23.7 22.5 9.9 | 61.3 |
| 656 | 8.43, 0.01 | 7.90, 0.02 | 3.73, 0.05 | 23.8 22.6 10.1 | 52.2 |
| 664 | 8.45, 0.01 | 7.93, 0.02 | 3.78, 0.04 | 23.8 22.7 10.3 | 45.2 |
| 672 | 8.47, 0.01 | 7.96, 0.02 | 3.82, 0.03 | 23.9 22.7 10.4 | 39.8 |
| 680 | 8.49, 0.01 | 7.98, 0.02 | 3.86, 0.03 | 23.9 22.8 10.6 | 35.4 |

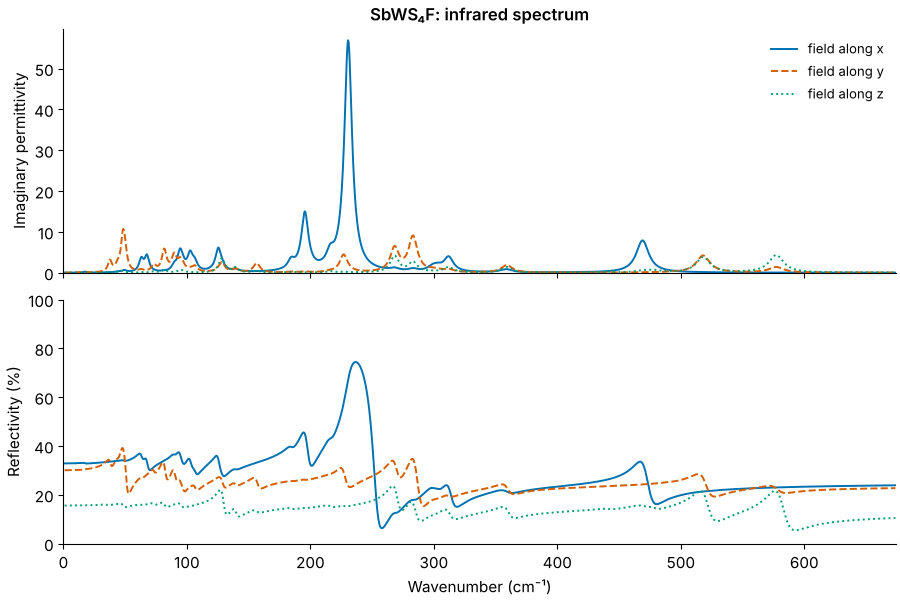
The imaginary permittivity (top) and the reflectivity at normal incidence (bottom) of polymorph S2 of SbWS4F, for light polarised along each Cartesian axis. Each line has an assumed width of 3 cm⁻¹ plus 2% of its frequency.

Without damping, the widest bands of negative permittivity are 231–254 cm⁻¹ along x; 283–288 cm⁻¹ along y; 578–585 cm⁻¹ along z.

## Error bars

The whole strength is 1246 ± 83 km/mol per formula unit. Worked out again, it changes by 82.6 with the Born charges raised by the program's estimate of their error.

The error bars are numerical, and rounded up. They leave out the functional's own error, which is usually the larger, and all effects of temperature.

## Limits

Widths are assumed. Overtones, combinations, free carriers and the shifts that a powder's grains cause are left out.
